# The search for the structures of Cs5K5Rb6Tl5Au6Cl18F9

The nominal charges in Cs5K5Rb6Tl5Au6Cl18F9 are Cs +1, K +1, Rb +1, Tl +1, Au +1, Cl -1 and F -1. A search relaxed 41096 starts, in cells of up to 54 atoms, and found 5188 distinct states, numbered from the lowest. These energies come from a learned interatomic potential, not from DFT, and are for static structures at zero pressure. They are in meV per atom above the lowest state. A structure is given by its space group, its conventional cell in Å and degrees, and one atom of each site, with its Wyckoff position and fractional coordinates. Wave vectors and meshes refer to the primitive cell that was calculated, which isn't always the one printed. An atom's neighbours are those within 1.2 times the distance of its nearest, with each distance scaled by the two atoms' covalent radii, and any within the sum of those radii.

## The course of the search

Of the states, 68 lie within 5 meV/atom of the lowest, 464 within 10, 3029 within 25, 4595 within 50 and 5188 within 100. After the first search, 3 more lineages each began from starts of their own, and then all were merged. Before the merger the first search ended at +6.2 meV/atom, and the others at +6.7, +8.7 and +13.0. No start reached the lowest state directly: it came from changing or reordering another, so a lower state may well exist. Within 50 meV/atom of it, starts reached 4558 states, 3954 of them only once and 62 twice. By the Chao1 estimate about 124049 more in that range were missed.

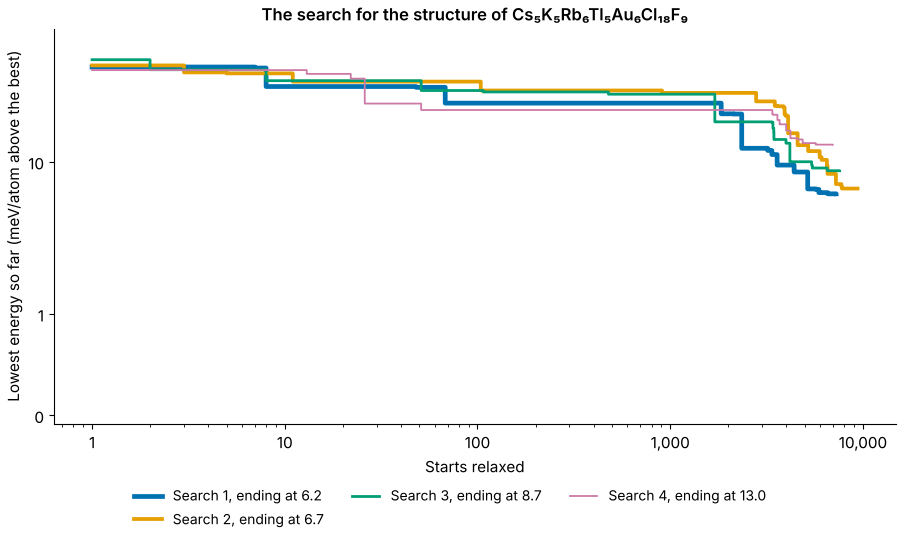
The lowest energy against the number of starts in 4 independent searches, which ended at 6.2, 6.7, 8.7 and 13.0 meV/atom above the lowest state. They were then merged, and 9,900 more starts, not shown, lowered it by 4.8 meV/atom. The energy axis is linear up to 1 meV/atom and logarithmic above.

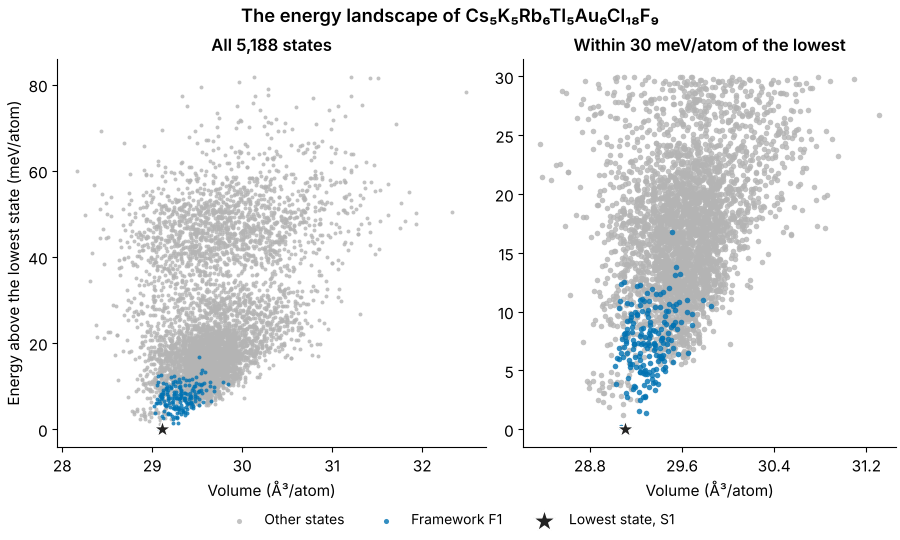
The energy and volume of the 5,188 states that the search relaxed fully, of which 3,388 lie within 30 meV/atom of the lowest. The lowest, S1, has space group P1 and 29.10 Å³/atom. Only the lower starts were followed to the end, so high states are under-counted. A framework's colour marks any state that loosely matches its geometry, in a cell of any size.

## The low-lying structures

S1, with 54 atoms in the cell that was calculated:
P1; a 11.694, b 12.512, c 12.932, α 63.7, β 70.1, γ 89.7
Cs 0.499 0.017 0.601
Cs 0.247 0.703 0.124
Cs 0.984 0.765 0.421
Cs 0.804 0.852 0.742
Cs 0.320 0.101 0.878
K 0.655 0.094 0.917
K 0.565 0.720 0.160
K 0.603 0.368 0.325
K 0.374 0.949 0.261
K 0.576 0.397 0.580
Rb 0.185 0.268 0.426
Rb 0.863 0.118 0.167
Rb 0.828 0.423 0.678
Rb 0.945 0.474 0.015
Rb 0.624 0.718 0.447
Rb 0.321 0.542 0.483
Tl 0.334 0.572 0.801
Tl 0.451 0.312 0.961
Tl 0.885 0.544 0.303
Tl 0.865 0.209 0.414
Tl 0.947 0.898 0.026
Au 0.143 0.931 0.676
Au 0.540 0.557 0.960
Au 0.150 0.226 0.161
Au 0.029 0.229 0.799
Au 0.587 0.237 0.144
Au 0.170 0.712 0.637
Cl 0.352 0.260 0.576
Cl 0.202 0.865 0.843
Cl 0.769 0.950 0.459
Cl 0.631 0.622 0.751
Cl 0.759 0.314 0.967
Cl 0.153 0.415 0.144
Cl 0.132 0.037 0.179
Cl 0.072 0.498 0.429
Cl 0.444 0.494 0.168
Cl 0.930 0.148 0.718
Cl 0.525 0.896 0.896
Cl 0.089 0.991 0.507
Cl 0.832 0.703 0.023
Cl 0.119 0.314 0.881
Cl 0.426 0.152 0.329
Cl 0.370 0.809 0.537
Cl 0.679 0.933 0.167
Cl 0.971 0.615 0.727
F 0.987 0.750 0.203
F 0.432 0.528 0.644
F 0.439 0.105 0.039
F 0.785 0.571 0.479
F 0.347 0.746 0.273
F 0.593 0.292 0.792
F 0.808 0.292 0.237
F 0.577 0.556 0.364
F 0.668 0.239 0.509
Cs has 6 or 7 Cl/F at 2.80–3.85 Å (uncounted ones from 3.53); K has 6 Cl/F at 2.49–3.41 Å; Rb has 5 to 7 Cl/F at 2.63–3.63 Å; Tl has 2 to 4 Cl/F at 2.25–3.27 Å (uncounted ones from 3.33); Au has 2 Cl at 2.26–2.28 Å.
Volume 29.10 Å³/atom. Energy 0.0 meV/atom.
By those neighbours, the Cs polyhedra share corners, edges and faces with one another and form chains; the K polyhedra share corners, edges and faces with one another and form sheets; the Rb polyhedra share corners, edges and faces with one another and form a three-dimensional network; the Tl polyhedra share corners with one another and form isolated groups; no two Au share an anion. All the bonds between cations and anions together form a three-dimensional network.

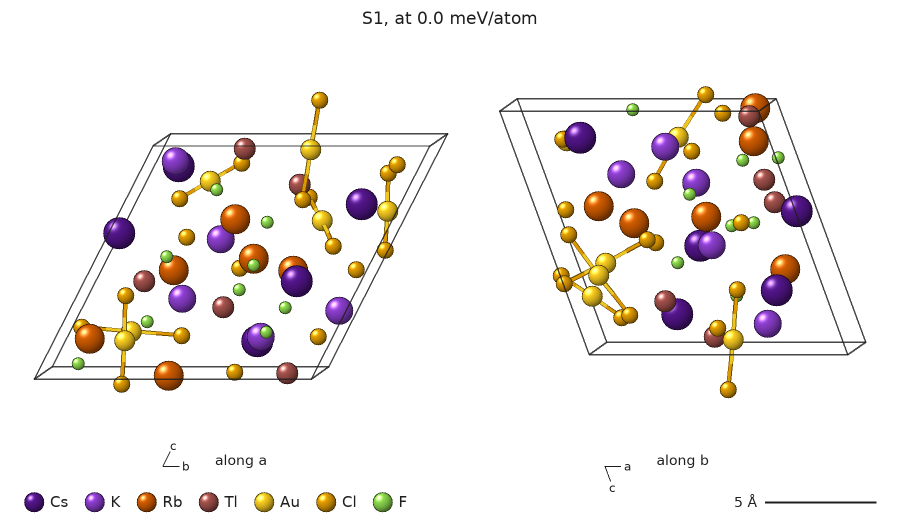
S1, at 0.0 meV/atom, seen along a (left) and along b (right), with its conventional cell outlined. The bonds of Cs, K, Rb and Tl are left out.

S2, with 54 atoms in the cell that was calculated:
P1; a 11.713, b 12.586, c 12.911, α 63.3, β 69.8, γ 89.5
Cs 0.499 0.017 0.601
Cs 0.245 0.699 0.125
Cs 0.982 0.765 0.420
Cs 0.804 0.853 0.741
Cs 0.309 0.095 0.881
K 0.829 0.429 0.675
K 0.656 0.095 0.913
K 0.563 0.719 0.161
K 0.605 0.371 0.324
K 0.578 0.394 0.581
Rb 0.184 0.269 0.428
Rb 0.858 0.120 0.164
Rb 0.947 0.475 0.012
Rb 0.365 0.951 0.266
Rb 0.624 0.714 0.449
Rb 0.319 0.537 0.490
Tl 0.336 0.571 0.805
Tl 0.457 0.317 0.950
Tl 0.885 0.540 0.308
Tl 0.864 0.208 0.413
Tl 0.944 0.895 0.025
Au 0.143 0.930 0.674
Au 0.542 0.558 0.958
Au 0.146 0.228 0.159
Au 0.027 0.233 0.794
Au 0.590 0.245 0.137
Au 0.170 0.710 0.639
Cl 0.353 0.259 0.577
Cl 0.199 0.861 0.843
Cl 0.768 0.950 0.458
Cl 0.637 0.623 0.748
Cl 0.763 0.320 0.959
Cl 0.154 0.415 0.144
Cl 0.124 0.041 0.177
Cl 0.068 0.495 0.436
Cl 0.444 0.495 0.167
Cl 0.929 0.151 0.715
Cl 0.524 0.896 0.896
Cl 0.093 0.992 0.502
Cl 0.829 0.700 0.025
Cl 0.119 0.317 0.875
Cl 0.431 0.162 0.325
Cl 0.372 0.803 0.546
Cl 0.679 0.932 0.166
Cl 0.971 0.615 0.723
F 0.986 0.747 0.204
F 0.433 0.523 0.650
F 0.438 0.111 0.026
F 0.785 0.567 0.485
F 0.343 0.738 0.276
F 0.611 0.302 0.785
F 0.808 0.293 0.235
F 0.576 0.556 0.366
F 0.668 0.238 0.508
Cs has 6 or 7 Cl/F at 2.79–3.88 Å (uncounted ones from 3.88); K has 6 Cl/F at 2.52–3.53 Å (uncounted ones from 3.55); Rb has 5 to 7 Cl/F at 2.63–3.65 Å; Tl has 2 to 4 Cl/F at 2.26–3.27 Å (uncounted ones from 3.34); Au has 2 Cl at 2.26–2.29 Å.
Volume 29.11 Å³/atom. Energy 0.0 meV/atom.
By those neighbours, the Cs polyhedra share corners, edges and faces with one another and form chains; the K polyhedra share corners, edges and faces with one another and form chains; the Rb polyhedra share corners, edges and faces with one another and form sheets; the Tl polyhedra share corners with one another and form isolated groups; no two Au share an anion. All the bonds between cations and anions together form a three-dimensional network.

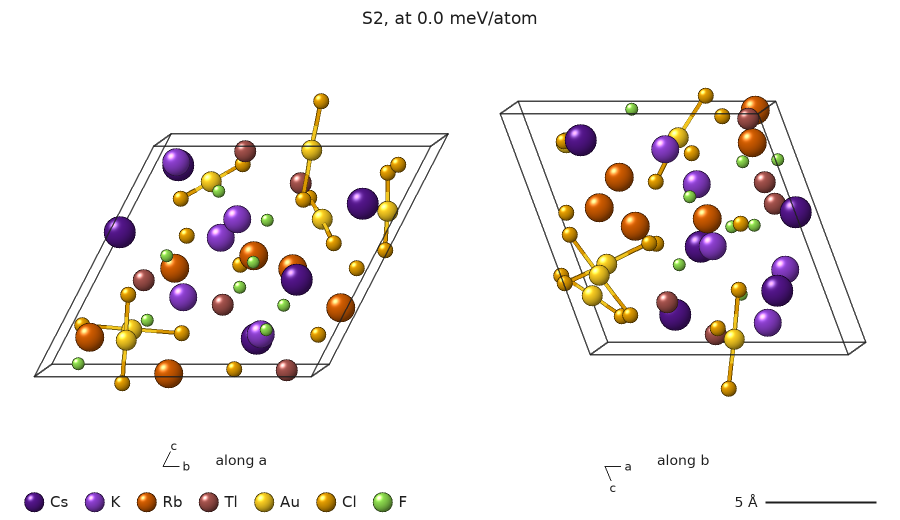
S2, at 0.0 meV/atom, seen along a (left) and along b (right), with its conventional cell outlined. The bonds of Cs, K, Rb and Tl are left out.

S3, with 54 atoms in the cell that was calculated:
P1; a 11.788, b 12.546, c 12.893, α 63.1, β 69.9, γ 89.8
Cs 0.500 0.019 0.596
Cs 0.243 0.705 0.127
Cs 0.982 0.766 0.421
Cs 0.803 0.850 0.744
Cs 0.312 0.095 0.881
K 0.827 0.428 0.678
K 0.656 0.095 0.912
K 0.557 0.722 0.162
K 0.374 0.951 0.259
K 0.578 0.395 0.580
Rb 0.186 0.270 0.427
Rb 0.866 0.116 0.163
Rb 0.954 0.474 0.010
Rb 0.615 0.382 0.308
Rb 0.625 0.716 0.452
Rb 0.318 0.539 0.492
Tl 0.337 0.574 0.804
Tl 0.455 0.314 0.952
Tl 0.890 0.537 0.312
Tl 0.867 0.204 0.417
Tl 0.939 0.888 0.025
Au 0.142 0.929 0.677
Au 0.537 0.558 0.958
Au 0.150 0.230 0.160
Au 0.029 0.233 0.794
Au 0.590 0.240 0.136
Au 0.170 0.711 0.636
Cl 0.354 0.259 0.576
Cl 0.199 0.859 0.845
Cl 0.769 0.949 0.460
Cl 0.638 0.621 0.749
Cl 0.766 0.317 0.962
Cl 0.154 0.418 0.144
Cl 0.133 0.040 0.179
Cl 0.068 0.496 0.439
Cl 0.435 0.499 0.166
Cl 0.929 0.151 0.716
Cl 0.524 0.896 0.894
Cl 0.089 0.992 0.506
Cl 0.819 0.686 0.035
Cl 0.122 0.316 0.875
Cl 0.424 0.156 0.320
Cl 0.370 0.806 0.538
Cl 0.678 0.933 0.166
Cl 0.971 0.615 0.724
F 0.985 0.748 0.204
F 0.433 0.522 0.654
F 0.440 0.106 0.030
F 0.785 0.566 0.486
F 0.341 0.746 0.277
F 0.609 0.301 0.787
F 0.822 0.288 0.233
F 0.569 0.563 0.369
F 0.671 0.237 0.509
Cs has 6 or 7 Cl/F at 2.78–3.88 Å (uncounted ones from 3.84); K has 6 Cl/F at 2.49–3.49 Å (uncounted ones from 3.55); Rb has 6 or 7 Cl/F at 2.65–3.74 Å; Tl has 2 to 4 Cl/F at 2.26–3.29 Å (uncounted ones from 3.37); Au has 2 Cl at 2.26–2.29 Å.
Volume 29.07 Å³/atom. Energy +0.2 meV/atom.
By those neighbours, the Cs polyhedra share corners, edges and faces with one another and form chains; the K polyhedra share corners and edges with one another and form chains; the Rb polyhedra share corners, edges and faces with one another and form sheets; the Tl polyhedra share corners with one another and form isolated groups; no two Au share an anion. All the bonds between cations and anions together form a three-dimensional network.

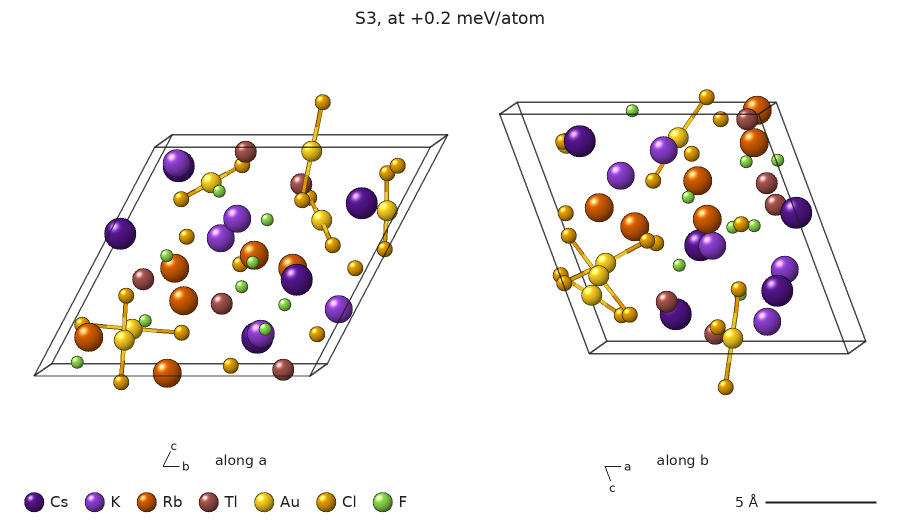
S3, at +0.2 meV/atom, seen along a (left) and along b (right), with its conventional cell outlined. The bonds of Cs, K, Rb and Tl are left out.

S4, with 54 atoms in the cell that was calculated:
P1; a 11.695, b 12.534, c 13.110, α 117.0, β 110.7, γ 90.1
Cs 0.510 0.996 0.623
Cs 0.021 0.221 0.443
Cs 0.208 0.159 0.759
Cs 0.069 0.474 0.028
Cs 0.729 0.941 0.920
K 0.172 0.564 0.689
K 0.348 0.903 0.911
K 0.403 0.288 0.158
K 0.404 0.652 0.351
K 0.422 0.613 0.596
Rb 0.815 0.725 0.438
Rb 0.726 0.309 0.142
Rb 0.133 0.870 0.167
Rb 0.617 0.055 0.260
Rb 0.366 0.280 0.441
Rb 0.666 0.466 0.489
Tl 0.669 0.440 0.806
Tl 0.551 0.692 0.964
Tl 0.107 0.464 0.332
Tl 0.135 0.796 0.424
Tl 0.066 0.086 0.968
Au 0.862 0.094 0.704
Au 0.460 0.452 0.974
Au 0.850 0.746 0.175
Au 0.971 0.752 0.797
Au 0.415 0.757 0.149
Au 0.822 0.293 0.639
Cl 0.656 0.755 0.602
Cl 0.803 0.188 0.868
Cl 0.238 0.046 0.467
Cl 0.375 0.385 0.765
Cl 0.986 0.204 0.175
Cl 0.239 0.673 0.972
Cl 0.842 0.554 0.149
Cl 0.869 0.939 0.204
Cl 0.922 0.486 0.438
Cl 0.546 0.512 0.182
Cl 0.071 0.815 0.707
Cl 0.483 0.111 0.908
Cl 0.917 0.008 0.537
Cl 0.879 0.688 0.892
Cl 0.578 0.848 0.338
Cl 0.620 0.193 0.540
Cl 0.304 0.059 0.151
Cl 0.024 0.390 0.732
F 0.559 0.471 0.643
F 0.569 0.897 0.024
F 0.209 0.426 0.498
F 0.622 0.268 0.272
F 0.389 0.693 0.796
F 0.181 0.259 0.996
F 0.192 0.704 0.250
F 0.401 0.454 0.368
F 0.334 0.774 0.528
Cs has 6 or 7 Cl/F at 2.84–3.93 Å; K has 5 to 7 Cl/F at 2.51–3.48 Å; Rb has 5 to 7 Cl/F at 2.61–3.66 Å; Tl has 2 to 4 Cl/F at 2.28–3.38 Å (uncounted ones from 3.30); Au has 2 Cl at 2.27–2.29 Å.
Volume 29.08 Å³/atom. Energy +1.2 meV/atom.
By those neighbours, the Cs polyhedra share corners, edges and faces with one another and form sheets; the K polyhedra share corners, edges and faces with one another and form chains; the Rb polyhedra share corners, edges and faces with one another and form sheets; the Tl polyhedra share corners with one another and form isolated groups; no two Au share an anion. All the bonds between cations and anions together form a three-dimensional network.

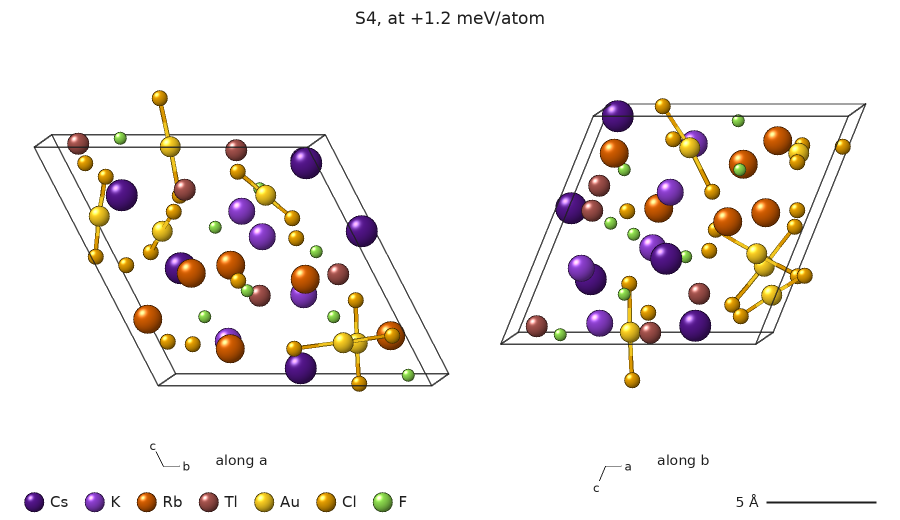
S4, at +1.2 meV/atom, seen along a (left) and along b (right), with its conventional cell outlined. The bonds of Cs, K, Rb and Tl are left out.

S5, with 54 atoms in the cell that was calculated:
P1; a 11.728, b 12.576, c 12.901, α 63.8, β 70.1, γ 89.6
Cs 0.181 0.266 0.428
Cs 0.500 0.017 0.604
Cs 0.250 0.701 0.121
Cs 0.978 0.767 0.420
Cs 0.315 0.099 0.880
K 0.845 0.110 0.184
K 0.653 0.091 0.919
K 0.571 0.719 0.158
K 0.604 0.368 0.326
K 0.581 0.397 0.580
Rb 0.830 0.426 0.678
Rb 0.796 0.840 0.744
Rb 0.939 0.471 0.013
Rb 0.357 0.946 0.271
Rb 0.622 0.717 0.448
Rb 0.323 0.539 0.485
Tl 0.337 0.570 0.802
Tl 0.454 0.312 0.961
Tl 0.886 0.547 0.300
Tl 0.864 0.208 0.413
Tl 0.948 0.901 0.021
Au 0.133 0.925 0.683
Au 0.546 0.557 0.956
Au 0.138 0.233 0.153
Au 0.035 0.238 0.794
Au 0.594 0.232 0.143
Au 0.168 0.710 0.641
Cl 0.360 0.261 0.579
Cl 0.204 0.866 0.842
Cl 0.768 0.950 0.465
Cl 0.641 0.622 0.747
Cl 0.767 0.300 0.969
Cl 0.152 0.421 0.134
Cl 0.112 0.045 0.173
Cl 0.071 0.508 0.427
Cl 0.449 0.494 0.164
Cl 0.929 0.150 0.725
Cl 0.534 0.894 0.891
Cl 0.069 0.977 0.521
Cl 0.836 0.710 0.008
Cl 0.133 0.331 0.864
Cl 0.435 0.154 0.330
Cl 0.369 0.804 0.548
Cl 0.684 0.933 0.168
Cl 0.969 0.619 0.724
F 0.989 0.751 0.199
F 0.437 0.529 0.644
F 0.435 0.105 0.035
F 0.786 0.573 0.478
F 0.352 0.739 0.271
F 0.597 0.294 0.793
F 0.806 0.285 0.237
F 0.580 0.555 0.362
F 0.670 0.239 0.508
Cs has 6 or 7 Cl/F at 2.79–3.73 Å (uncounted ones from 3.66); K has 5 or 6 Cl/F at 2.54–3.35 Å; Rb has 5 to 7 Cl/F at 2.61–3.63 Å; Tl has 2 to 4 Cl/F at 2.26–3.27 Å; Au has 2 Cl at 2.26–2.29 Å.
Volume 29.29 Å³/atom. Energy +1.4 meV/atom.
By those neighbours, the Cs polyhedra share corners, edges and faces with one another and form a three-dimensional network; the K polyhedra share corners, edges and faces with one another and form sheets; the Rb polyhedra share corners and edges with one another and form chains; the Tl polyhedra share corners with one another and form isolated groups; no two Au share an anion. All the bonds between cations and anions together form a three-dimensional network.

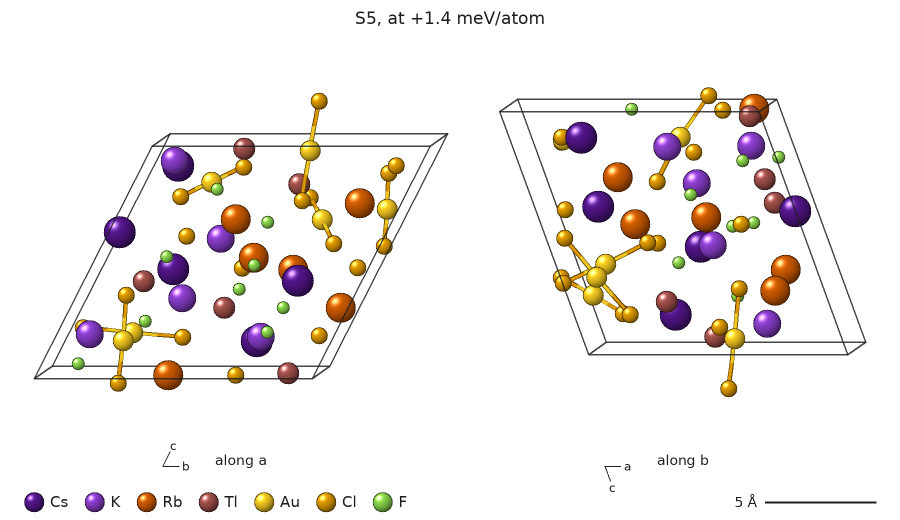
S5, at +1.4 meV/atom, seen along a (left) and along b (right), with its conventional cell outlined. The bonds of Cs, K, Rb and Tl are left out.

S6, with 54 atoms in the cell that was calculated:
P1; a 11.713, b 12.563, c 12.956, α 63.4, β 69.8, γ 89.2
Cs 0.496 0.014 0.603
Cs 0.248 0.700 0.125
Cs 0.869 0.115 0.166
Cs 0.985 0.765 0.419
Cs 0.320 0.093 0.882
K 0.660 0.092 0.910
K 0.567 0.715 0.157
K 0.598 0.363 0.331
K 0.386 0.946 0.255
K 0.576 0.396 0.580
Rb 0.181 0.263 0.433
Rb 0.829 0.426 0.677
Rb 0.791 0.832 0.747
Rb 0.944 0.474 0.016
Rb 0.620 0.717 0.448
Rb 0.321 0.541 0.482
Tl 0.330 0.570 0.801
Tl 0.452 0.310 0.957
Tl 0.883 0.547 0.301
Tl 0.862 0.208 0.420
Tl 0.948 0.898 0.017
Au 0.130 0.923 0.692
Au 0.533 0.551 0.967
Au 0.157 0.227 0.165
Au 0.038 0.240 0.798
Au 0.582 0.237 0.146
Au 0.166 0.714 0.637
Cl 0.350 0.258 0.581
Cl 0.206 0.857 0.847
Cl 0.766 0.941 0.473
Cl 0.625 0.618 0.757
Cl 0.753 0.322 0.967
Cl 0.151 0.415 0.147
Cl 0.148 0.037 0.187
Cl 0.072 0.498 0.427
Cl 0.439 0.488 0.175
Cl 0.938 0.160 0.720
Cl 0.533 0.892 0.891
Cl 0.061 0.985 0.533
Cl 0.834 0.709 0.008
Cl 0.131 0.321 0.881
Cl 0.422 0.146 0.331
Cl 0.366 0.810 0.537
Cl 0.678 0.926 0.164
Cl 0.968 0.616 0.727
F 0.987 0.752 0.199
F 0.432 0.530 0.643
F 0.446 0.103 0.033
F 0.785 0.573 0.478
F 0.350 0.744 0.270
F 0.598 0.293 0.789
F 0.806 0.296 0.242
F 0.578 0.554 0.363
F 0.664 0.235 0.514
Cs has 6 or 7 Cl/F at 2.79–3.91 Å (uncounted ones from 3.63); K has 5 or 6 Cl/F at 2.49–3.44 Å; Rb has 5 to 7 Cl/F at 2.63–3.64 Å; Tl has 2 to 4 Cl/F at 2.26–3.32 Å (uncounted ones from 3.39); Au has 2 Cl at 2.26–2.28 Å.
Volume 29.23 Å³/atom. Energy +1.6 meV/atom.
By those neighbours, the Cs polyhedra share corners, edges and faces with one another and form chains; the K polyhedra share corners, edges and faces with one another and form sheets; the Rb polyhedra share corners and edges with one another and form a three-dimensional network; the Tl polyhedra share corners with one another and form isolated groups; no two Au share an anion. All the bonds between cations and anions together form a three-dimensional network.

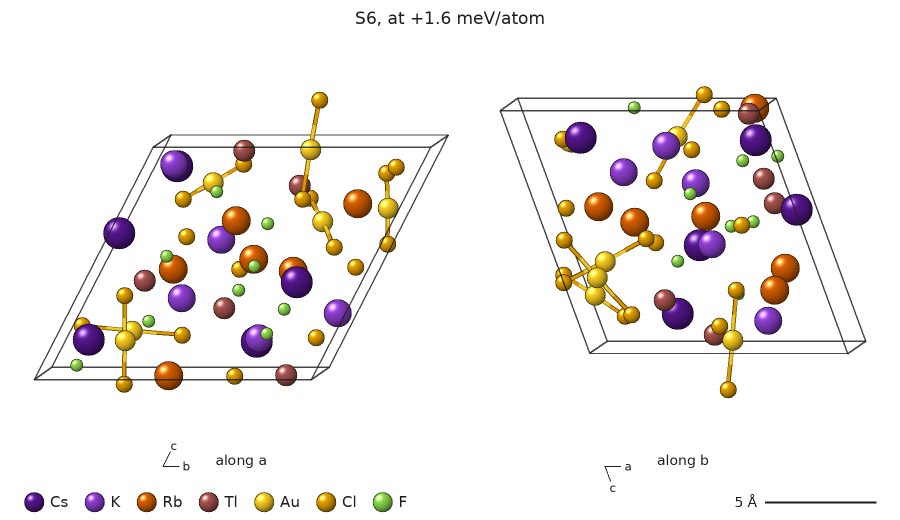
S6, at +1.6 meV/atom, seen along a (left) and along b (right), with its conventional cell outlined. The bonds of Cs, K, Rb and Tl are left out.

S7, with 54 atoms in the cell that was calculated:
P1; a 11.881, b 12.567, c 12.911, α 61.8, β 88.4, γ 69.1
Cs 0.781 0.548 0.744
Cs 0.968 0.591 0.235
Cs 0.197 0.239 0.174
Cs 0.633 0.750 0.033
Cs 0.671 0.203 0.826
K 0.145 0.295 0.548
K 0.354 0.130 0.898
K 0.454 0.817 0.275
K 0.399 0.654 0.601
K 0.402 0.393 0.564
Rb 0.479 0.369 0.050
Rb 0.746 0.870 0.292
Rb 0.156 0.850 0.852
Rb 0.048 0.979 0.121
Rb 0.319 0.587 0.247
Rb 0.681 0.483 0.472
Tl 0.697 0.142 0.461
Tl 0.525 0.033 0.685
Tl 0.093 0.662 0.475
Tl 0.118 0.572 0.807
Tl 0.054 0.949 0.520
Au 0.836 0.336 0.071
Au 0.488 0.040 0.424
Au 0.861 0.858 0.817
Au 0.003 0.206 0.795
Au 0.409 0.825 0.733
Au 0.804 0.351 0.292
Cl 0.772 0.171 0.113
Cl 0.202 0.551 0.043
Cl 0.399 0.261 0.350
Cl 0.257 0.010 0.591
Cl 0.832 0.832 0.658
Cl 0.897 0.882 0.975
Cl 0.921 0.540 0.518
Cl 0.571 0.819 0.494
Cl 0.073 0.260 0.917
Cl 0.478 0.085 0.131
Cl 0.899 0.503 0.020
Cl 0.207 0.925 0.348
Cl 0.933 0.154 0.671
Cl 0.541 0.629 0.879
Cl 0.598 0.449 0.226
Cl 0.309 0.868 0.043
Cl 0.007 0.263 0.367
Cl 0.360 0.407 0.802
F 0.616 0.474 0.672
F 0.989 0.787 0.279
F 0.613 0.229 0.582
F 0.565 0.016 0.868
F 0.191 0.501 0.419
F 0.683 0.702 0.264
F 0.345 0.197 0.678
F 0.186 0.748 0.696
F 0.428 0.603 0.419
Cs has 6 to 8 Cl/F at 2.78–3.74 Å; K has 5 or 6 Cl/F at 2.48–3.44 Å (uncounted ones from 3.51); Rb has 5 to 7 Cl/F at 2.63–3.67 Å (uncounted ones from 3.22); Tl has 3 or 4 Cl/F at 2.32–3.37 Å; Au has 2 Cl at 2.26–2.29 Å.
Volume 28.97 Å³/atom. Energy +1.9 meV/atom.
By those neighbours, the Cs polyhedra share corners, edges and faces with one another and form sheets; the K polyhedra share corners, edges and faces with one another and form chains; the Rb polyhedra share corners, edges and faces with one another and form sheets; the Tl polyhedra share corners with one another and form isolated groups; no two Au share an anion. All the bonds between cations and anions together form a three-dimensional network.

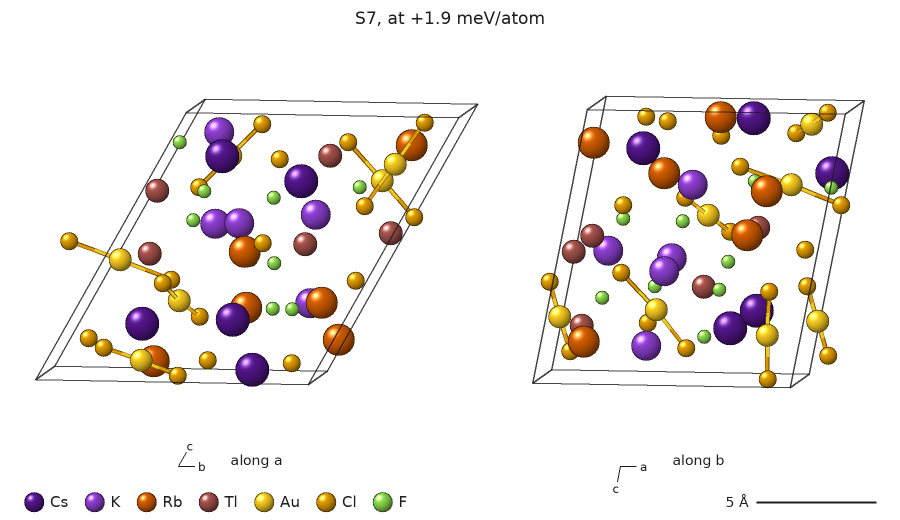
S7, at +1.9 meV/atom, seen along a (left) and along b (right), with its conventional cell outlined. The bonds of Cs, K, Rb and Tl are left out.

S8, with 54 atoms in the cell that was calculated:
P1; a 11.738, b 12.545, c 13.114, α 62.8, β 68.9, γ 89.9
Cs 0.872 0.124 0.165
Cs 0.972 0.780 0.448
Cs 0.789 0.832 0.763
Cs 0.934 0.525 0.026
Cs 0.270 0.058 0.923
K 0.827 0.436 0.688
K 0.650 0.093 0.904
K 0.595 0.705 0.159
K 0.592 0.346 0.354
K 0.575 0.385 0.597
Rb 0.184 0.274 0.439
Rb 0.489 0.010 0.623
Rb 0.273 0.693 0.142
Rb 0.387 0.942 0.263
Rb 0.631 0.719 0.439
Rb 0.328 0.529 0.494
Tl 0.336 0.563 0.806
Tl 0.449 0.303 0.965
Tl 0.893 0.541 0.328
Tl 0.858 0.201 0.430
Tl 0.934 0.912 0.965
Au 0.138 0.908 0.706
Au 0.538 0.543 0.977
Au 0.154 0.254 0.178
Au 0.036 0.254 0.795
Au 0.585 0.246 0.148
Au 0.187 0.713 0.637
Cl 0.343 0.239 0.605
Cl 0.205 0.818 0.864
Cl 0.748 0.950 0.481
Cl 0.628 0.607 0.767
Cl 0.013 0.804 0.175
Cl 0.760 0.336 0.969
Cl 0.156 0.446 0.150
Cl 0.141 0.059 0.212
Cl 0.076 0.515 0.437
Cl 0.448 0.486 0.185
Cl 0.932 0.188 0.710
Cl 0.514 0.889 0.898
Cl 0.077 0.991 0.543
Cl 0.133 0.319 0.884
Cl 0.424 0.150 0.339
Cl 0.387 0.817 0.545
Cl 0.691 0.936 0.146
Cl 0.989 0.608 0.726
F 0.441 0.531 0.642
F 0.432 0.098 0.025
F 0.789 0.574 0.497
F 0.378 0.728 0.275
F 0.612 0.305 0.795
F 0.819 0.736 0.999
F 0.807 0.300 0.254
F 0.595 0.543 0.371
F 0.657 0.219 0.535
Cs has 5 to 7 Cl/F at 2.85–3.78 Å; K has 5 to 7 Cl/F at 2.50–3.38 Å; Rb has 5 to 7 Cl/F at 2.62–3.69 Å; Tl has 2 to 4 Cl/F at 2.28–3.41 Å (uncounted ones from 3.34); Au has 2 Cl at 2.27–2.28 Å.
Volume 29.09 Å³/atom. Energy +2.1 meV/atom.
By those neighbours, the Cs polyhedra share corners, edges and faces with one another and form sheets; the K polyhedra share corners, edges and faces with one another and form chains; the Rb polyhedra share corners, edges and faces with one another and form sheets; the Tl polyhedra share corners with one another and form isolated groups; no two Au share an anion. All the bonds between cations and anions together form a three-dimensional network.

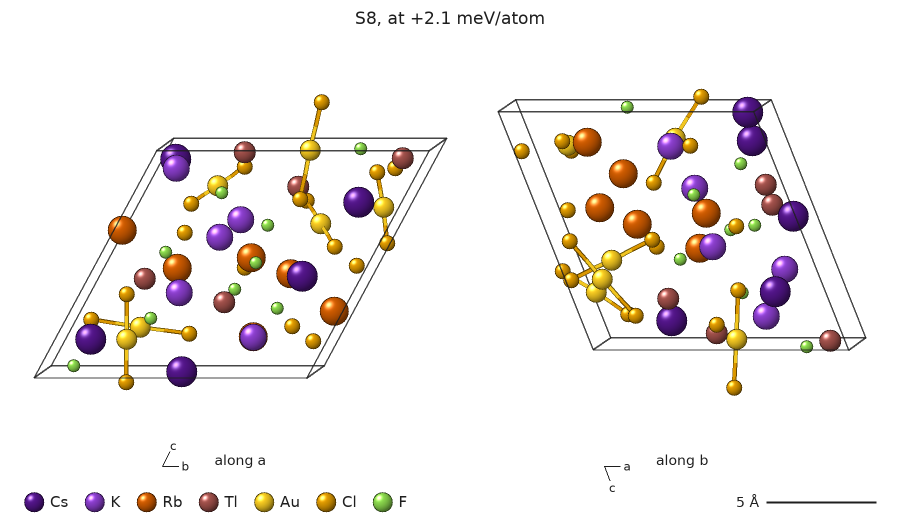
S8, at +2.1 meV/atom, seen along a (left) and along b (right), with its conventional cell outlined. The bonds of Cs, K, Rb and Tl are left out.

S9, with 54 atoms in the cell that was calculated:
P1; a 11.950, b 12.611, c 12.656, α 62.3, β 69.3, γ 87.8
Cs 0.211 0.261 0.446
Cs 0.504 0.947 0.628
Cs 0.245 0.704 0.132
Cs 0.804 0.853 0.746
Cs 0.328 0.161 0.808
K 0.842 0.447 0.700
K 0.646 0.099 0.877
K 0.567 0.720 0.167
K 0.593 0.364 0.359
K 0.597 0.430 0.601
Rb 0.852 0.140 0.152
Rb 0.996 0.770 0.419
Rb 0.947 0.483 0.034
Rb 0.369 0.954 0.242
Rb 0.667 0.750 0.408
Rb 0.330 0.522 0.500
Tl 0.311 0.547 0.834
Tl 0.462 0.314 0.966
Tl 0.899 0.538 0.330
Tl 0.886 0.192 0.419
Tl 0.952 0.905 0.029
Au 0.151 0.925 0.664
Au 0.520 0.574 0.956
Au 0.144 0.213 0.155
Au 0.004 0.219 0.798
Au 0.584 0.249 0.165
Au 0.179 0.701 0.638
Cl 0.203 0.874 0.836
Cl 0.794 0.950 0.446
Cl 0.597 0.652 0.737
Cl 0.741 0.382 0.985
Cl 0.155 0.392 0.158
Cl 0.122 0.036 0.152
Cl 0.074 0.500 0.456
Cl 0.446 0.497 0.175
Cl 0.930 0.119 0.722
Cl 0.520 0.870 0.913
Cl 0.103 0.979 0.488
Cl 0.837 0.712 0.034
Cl 0.078 0.325 0.869
Cl 0.440 0.115 0.355
Cl 0.384 0.762 0.541
Cl 0.683 0.958 0.136
Cl 0.977 0.633 0.728
Cl 0.651 0.190 0.598
F 0.380 0.302 0.536
F 0.982 0.746 0.222
F 0.387 0.422 0.748
F 0.434 0.121 0.994
F 0.799 0.583 0.499
F 0.348 0.731 0.283
F 0.638 0.322 0.803
F 0.807 0.294 0.258
F 0.586 0.564 0.382
Cs has 6 or 7 Cl/F at 2.76–3.77 Å; K has 5 or 6 Cl/F at 2.50–3.21 Å; Rb has 6 or 7 Cl/F at 2.62–3.54 Å; Tl has 2 to 4 Cl/F at 2.30–3.29 Å (uncounted ones from 2.90); Au has 2 Cl at 2.26–2.29 Å.
Volume 28.91 Å³/atom. Energy +2.3 meV/atom.
By those neighbours, the Cs polyhedra share corners, edges and faces with one another and form sheets; the K polyhedra share corners and edges with one another and form chains; the Rb polyhedra share corners, edges and faces with one another and form sheets; the Tl polyhedra share corners with one another and form isolated groups; no two Au share an anion. All the bonds between cations and anions together form a three-dimensional network.

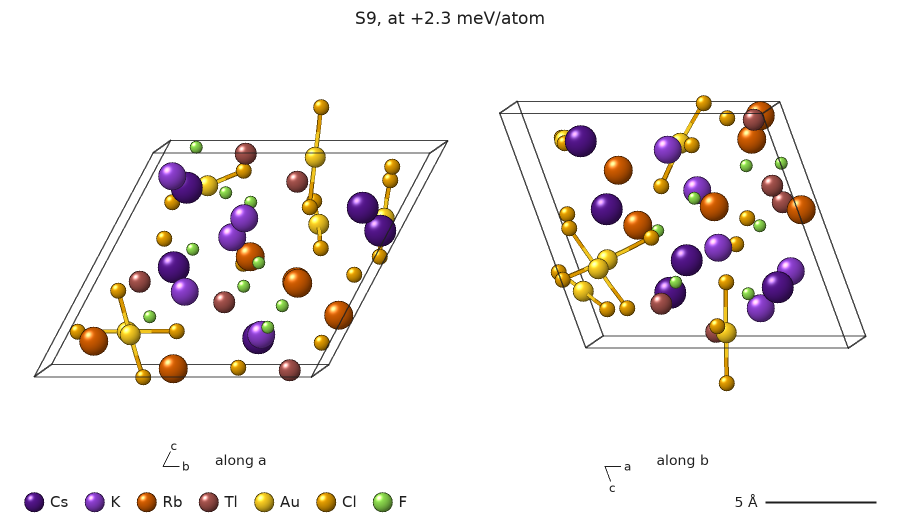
S9, at +2.3 meV/atom, seen along a (left) and along b (right), with its conventional cell outlined. The bonds of Cs, K, Rb and Tl are left out.

S10, with 54 atoms in the cell that was calculated:
P1; a 11.664, b 12.638, c 12.899, α 63.7, β 70.0, γ 89.5
Cs 0.502 0.021 0.604
Cs 0.250 0.696 0.119
Cs 0.981 0.764 0.419
Cs 0.344 0.945 0.279
Cs 0.314 0.100 0.877
K 0.835 0.108 0.191
K 0.655 0.092 0.918
K 0.569 0.718 0.159
K 0.604 0.370 0.327
K 0.579 0.398 0.581
Rb 0.180 0.265 0.432
Rb 0.833 0.426 0.678
Rb 0.799 0.840 0.744
Rb 0.941 0.468 0.015
Rb 0.622 0.716 0.450
Rb 0.319 0.537 0.491
Tl 0.338 0.568 0.808
Tl 0.455 0.314 0.957
Tl 0.885 0.545 0.301
Tl 0.866 0.209 0.416
Tl 0.947 0.898 0.023
Au 0.136 0.931 0.681
Au 0.550 0.557 0.955
Au 0.133 0.224 0.156
Au 0.039 0.241 0.791
Au 0.589 0.238 0.145
Au 0.172 0.713 0.646
Cl 0.355 0.263 0.576
Cl 0.204 0.868 0.841
Cl 0.769 0.947 0.468
Cl 0.646 0.622 0.746
Cl 0.765 0.298 0.972
Cl 0.153 0.406 0.147
Cl 0.101 0.041 0.166
Cl 0.073 0.498 0.426
Cl 0.451 0.495 0.163
Cl 0.934 0.151 0.723
Cl 0.535 0.894 0.892
Cl 0.074 0.988 0.517
Cl 0.836 0.705 0.010
Cl 0.137 0.336 0.859
Cl 0.430 0.165 0.332
Cl 0.373 0.803 0.561
Cl 0.681 0.931 0.170
Cl 0.973 0.622 0.724
F 0.989 0.748 0.200
F 0.436 0.528 0.648
F 0.435 0.110 0.029
F 0.787 0.572 0.478
F 0.347 0.730 0.274
F 0.602 0.295 0.791
F 0.806 0.284 0.240
F 0.579 0.556 0.365
F 0.670 0.242 0.509
Cs has 6 or 7 Cl/F at 2.75–3.87 Å (uncounted ones from 3.71); K has 5 or 6 Cl/F at 2.54–3.34 Å; Rb has 5 to 7 Cl/F at 2.64–3.77 Å; Tl has 2 to 4 Cl/F at 2.26–3.26 Å; Au has 2 Cl at 2.26–2.29 Å.
Volume 29.24 Å³/atom. Energy +2.5 meV/atom.
By those neighbours, the Cs polyhedra share corners, edges and faces with one another and form sheets; the K polyhedra share corners, edges and faces with one another and form sheets; the Rb polyhedra share corners and edges with one another and form a three-dimensional network; the Tl polyhedra share corners with one another and form isolated groups; no two Au share an anion. All the bonds between cations and anions together form a three-dimensional network.

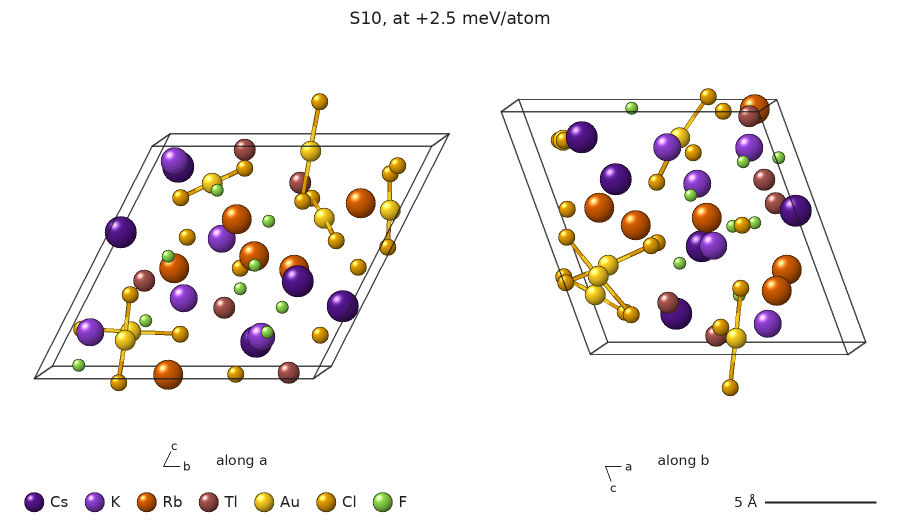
S10, at +2.5 meV/atom, seen along a (left) and along b (right), with its conventional cell outlined. The bonds of Cs, K, Rb and Tl are left out.

S11, with 54 atoms in the cell that was calculated:
P1; a 11.875, b 12.638, c 12.768, α 62.1, β 88.6, γ 69.2
Cs 0.783 0.549 0.740
Cs 0.976 0.596 0.227
Cs 0.194 0.248 0.155
Cs 0.632 0.748 0.041
Cs 0.675 0.192 0.841
K 0.159 0.302 0.542
K 0.350 0.125 0.904
K 0.447 0.823 0.278
K 0.330 0.587 0.254
K 0.407 0.398 0.574
Rb 0.484 0.363 0.063
Rb 0.749 0.865 0.307
Rb 0.148 0.849 0.863
Rb 0.049 0.968 0.519
Rb 0.395 0.653 0.619
Rb 0.681 0.487 0.475
Tl 0.682 0.155 0.456
Tl 0.533 0.033 0.691
Tl 0.100 0.668 0.470
Tl 0.116 0.575 0.817
Tl 0.045 0.972 0.112
Au 0.839 0.331 0.076
Au 0.476 0.046 0.428
Au 0.856 0.848 0.771
Au 0.997 0.205 0.781
Au 0.415 0.820 0.757
Au 0.810 0.354 0.296
Cl 0.777 0.163 0.131
Cl 0.210 0.551 0.057
Cl 0.389 0.265 0.353
Cl 0.263 0.010 0.623
Cl 0.847 0.834 0.601
Cl 0.877 0.860 0.941
Cl 0.930 0.541 0.513
Cl 0.560 0.826 0.499
Cl 0.068 0.270 0.895
Cl 0.483 0.083 0.137
Cl 0.896 0.502 0.018
Cl 0.180 0.949 0.308
Cl 0.923 0.145 0.666
Cl 0.550 0.618 0.889
Cl 0.602 0.447 0.237
Cl 0.312 0.857 0.053
Cl 0.014 0.270 0.363
Cl 0.356 0.398 0.819
F 0.619 0.461 0.683
F 0.990 0.796 0.269
F 0.610 0.233 0.586
F 0.562 0.013 0.878
F 0.200 0.509 0.411
F 0.677 0.707 0.271
F 0.356 0.201 0.680
F 0.182 0.745 0.712
F 0.427 0.607 0.419
Cs has 7 Cl/F at 2.77–3.73 Å (uncounted ones from 3.46); K has 5 or 6 Cl/F at 2.48–3.44 Å (uncounted ones from 3.40); Rb has 5 to 7 Cl/F at 2.64–3.71 Å (uncounted ones from 3.26); Tl has 3 or 4 Cl/F at 2.31–3.35 Å; Au has 2 Cl at 2.26–2.29 Å.
Volume 28.87 Å³/atom. Energy +2.5 meV/atom.
By those neighbours, the Cs polyhedra share corners, edges and faces with one another and form sheets; the K polyhedra share corners and edges with one another and form chains; the Rb polyhedra share corners, edges and faces with one another and form sheets; the Tl polyhedra share corners with one another and form isolated groups; no two Au share an anion. All the bonds between cations and anions together form a three-dimensional network.

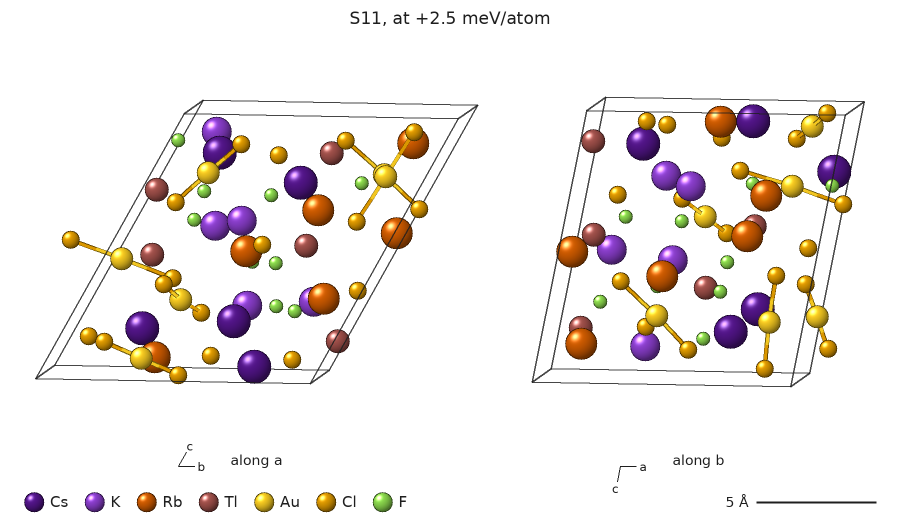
S11, at +2.5 meV/atom, seen along a (left) and along b (right), with its conventional cell outlined. The bonds of Cs, K, Rb and Tl are left out.

S12, with 54 atoms in the cell that was calculated:
P1; a 11.873, b 12.520, c 13.064, α 61.9, β 88.1, γ 69.0
Cs 0.791 0.554 0.738
Cs 0.976 0.586 0.233
Cs 0.192 0.241 0.166
Cs 0.628 0.750 0.035
Cs 0.670 0.206 0.819
K 0.148 0.293 0.543
K 0.351 0.133 0.899
K 0.046 0.976 0.116
K 0.448 0.823 0.279
K 0.395 0.394 0.566
Rb 0.481 0.368 0.050
Rb 0.748 0.872 0.275
Rb 0.160 0.851 0.864
Rb 0.052 0.950 0.528
Rb 0.322 0.590 0.251
Rb 0.685 0.481 0.468
Tl 0.682 0.147 0.459
Tl 0.522 0.031 0.688
Tl 0.091 0.673 0.464
Tl 0.119 0.565 0.824
Tl 0.414 0.651 0.604
Au 0.835 0.336 0.066
Au 0.484 0.047 0.423
Au 0.862 0.862 0.819
Au 0.000 0.200 0.791
Au 0.419 0.807 0.741
Au 0.804 0.346 0.290
Cl 0.776 0.169 0.101
Cl 0.206 0.549 0.052
Cl 0.377 0.265 0.358
Cl 0.270 0.999 0.605
Cl 0.839 0.841 0.659
Cl 0.893 0.883 0.979
Cl 0.921 0.541 0.510
Cl 0.586 0.828 0.487
Cl 0.066 0.249 0.917
Cl 0.476 0.087 0.129
Cl 0.895 0.505 0.021
Cl 0.188 0.941 0.321
Cl 0.933 0.153 0.663
Cl 0.556 0.614 0.885
Cl 0.597 0.442 0.226
Cl 0.308 0.871 0.050
Cl 0.005 0.259 0.366
Cl 0.368 0.408 0.801
F 0.617 0.485 0.666
F 0.994 0.789 0.267
F 0.608 0.239 0.576
F 0.563 0.017 0.868
F 0.192 0.503 0.418
F 0.675 0.702 0.262
F 0.341 0.197 0.682
F 0.168 0.745 0.730
F 0.433 0.601 0.427
Cs has 6 to 8 Cl/F at 2.77–3.72 Å; K has 5 or 6 Cl/F at 2.50–3.40 Å; Rb has 6 or 7 Cl/F at 2.61–3.75 Å; Tl has 2 to 4 Cl/F at 2.28–3.37 Å (uncounted ones from 2.86); Au has 2 Cl at 2.26–2.28 Å.
Volume 29.21 Å³/atom. Energy +2.5 meV/atom.
By those neighbours, the Cs polyhedra share corners, edges and faces with one another and form sheets; the K polyhedra share corners and edges with one another and form chains; the Rb polyhedra share corners, edges and faces with one another and form sheets; the Tl polyhedra share corners with one another and form isolated groups; no two Au share an anion. All the bonds between cations and anions together form a three-dimensional network.

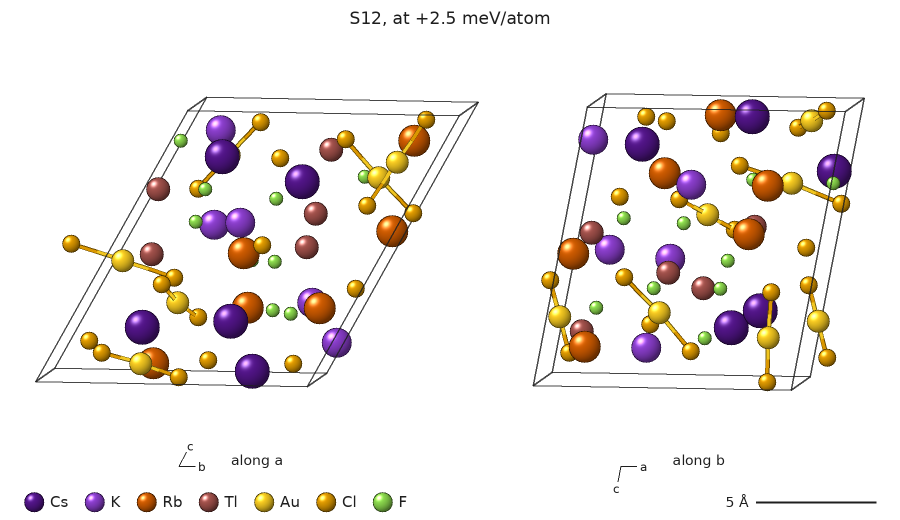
S12, at +2.5 meV/atom, seen along a (left) and along b (right), with its conventional cell outlined. The bonds of Cs, K, Rb and Tl are left out.

S13, with 54 atoms in the cell that was calculated:
P1; a 11.771, b 12.560, c 13.083, α 117.3, β 110.9, γ 90.1
Cs 0.507 0.998 0.624
Cs 0.205 0.153 0.757
Cs 0.064 0.474 0.021
Cs 0.633 0.060 0.268
Cs 0.733 0.941 0.920
K 0.169 0.561 0.686
K 0.350 0.903 0.912
K 0.400 0.292 0.158
K 0.401 0.651 0.351
K 0.421 0.617 0.598
Rb 0.813 0.723 0.438
Rb 0.724 0.313 0.143
Rb 0.138 0.870 0.167
Rb 0.032 0.221 0.440
Rb 0.368 0.283 0.443
Rb 0.669 0.472 0.498
Tl 0.668 0.442 0.811
Tl 0.547 0.689 0.960
Tl 0.104 0.459 0.331
Tl 0.134 0.796 0.423
Tl 0.065 0.088 0.970
Au 0.860 0.090 0.700
Au 0.460 0.449 0.973
Au 0.856 0.750 0.177
Au 0.974 0.752 0.796
Au 0.415 0.756 0.152
Au 0.825 0.291 0.638
Cl 0.654 0.757 0.602
Cl 0.804 0.185 0.866
Cl 0.234 0.050 0.467
Cl 0.375 0.378 0.762
Cl 0.980 0.202 0.177
Cl 0.241 0.671 0.971
Cl 0.843 0.558 0.152
Cl 0.882 0.942 0.205
Cl 0.921 0.483 0.440
Cl 0.545 0.514 0.183
Cl 0.073 0.819 0.707
Cl 0.482 0.112 0.910
Cl 0.913 0.006 0.531
Cl 0.884 0.685 0.888
Cl 0.573 0.847 0.344
Cl 0.621 0.203 0.556
Cl 0.302 0.061 0.150
Cl 0.028 0.375 0.718
F 0.559 0.479 0.651
F 0.572 0.892 0.016
F 0.202 0.416 0.493
F 0.617 0.281 0.275
F 0.384 0.689 0.794
F 0.177 0.261 0.996
F 0.190 0.702 0.248
F 0.398 0.456 0.371
F 0.332 0.775 0.529
Cs has 6 or 7 Cl/F at 2.74–3.93 Å (uncounted ones from 4.02); K has 5 or 6 Cl/F at 2.51–3.49 Å (uncounted ones from 3.03); Rb has 5 to 7 Cl/F at 2.63–3.54 Å; Tl has 2 to 4 Cl/F at 2.28–3.36 Å (uncounted ones from 3.32); Au has 2 Cl at 2.27–2.29 Å.
Volume 29.15 Å³/atom. Energy +2.6 meV/atom.
By those neighbours, the Cs polyhedra share corners, edges and faces with one another and form sheets; the K polyhedra share corners, edges and faces with one another and form chains; the Rb polyhedra share corners, edges and faces with one another and form chains; the Tl polyhedra share corners with one another and form isolated groups; no two Au share an anion. All the bonds between cations and anions together form a three-dimensional network.

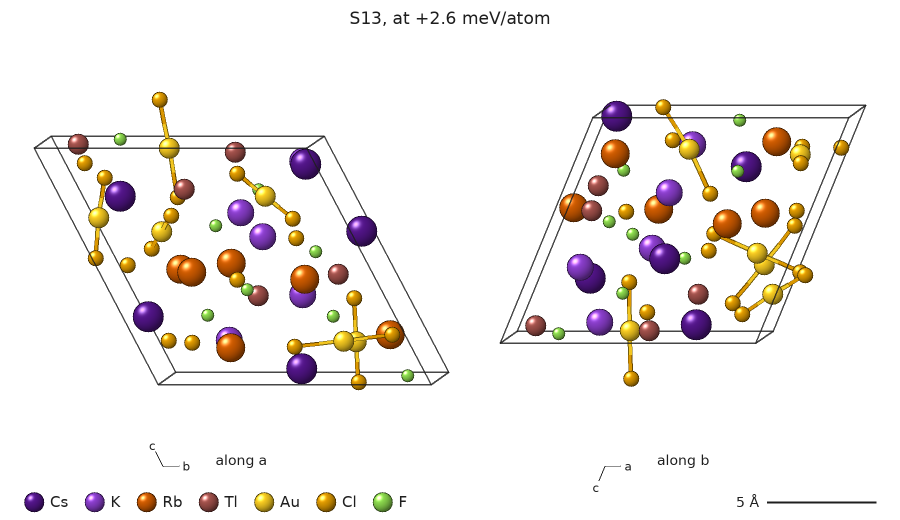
S13, at +2.6 meV/atom, seen along a (left) and along b (right), with its conventional cell outlined. The bonds of Cs, K, Rb and Tl are left out.

S14, with 54 atoms in the cell that was calculated:
P1; a 11.777, b 12.680, c 12.902, α 62.9, β 69.8, γ 90.0
Cs 0.184 0.268 0.434
Cs 0.973 0.770 0.426
Cs 0.799 0.851 0.751
Cs 0.359 0.941 0.285
Cs 0.298 0.087 0.899
K 0.833 0.431 0.679
K 0.653 0.091 0.919
K 0.566 0.715 0.166
K 0.606 0.373 0.330
K 0.581 0.393 0.588
Rb 0.502 0.025 0.612
Rb 0.251 0.694 0.140
Rb 0.854 0.119 0.173
Rb 0.946 0.477 0.012
Rb 0.623 0.710 0.456
Rb 0.317 0.528 0.506
Tl 0.349 0.570 0.816
Tl 0.464 0.315 0.955
Tl 0.897 0.543 0.310
Tl 0.860 0.206 0.419
Tl 0.954 0.892 0.028
Au 0.144 0.922 0.689
Au 0.554 0.555 0.957
Au 0.142 0.244 0.162
Au 0.022 0.227 0.803
Au 0.595 0.243 0.147
Au 0.189 0.712 0.647
Cl 0.358 0.251 0.593
Cl 0.208 0.857 0.852
Cl 0.754 0.953 0.472
Cl 0.658 0.616 0.748
Cl 0.763 0.318 0.964
Cl 0.152 0.433 0.139
Cl 0.118 0.054 0.190
Cl 0.071 0.506 0.440
Cl 0.447 0.498 0.165
Cl 0.924 0.145 0.725
Cl 0.517 0.893 0.903
Cl 0.089 0.979 0.520
Cl 0.833 0.698 0.031
Cl 0.114 0.313 0.882
Cl 0.444 0.160 0.342
Cl 0.388 0.808 0.571
Cl 0.689 0.927 0.167
Cl 0.993 0.617 0.716
F 0.009 0.749 0.201
F 0.436 0.520 0.660
F 0.437 0.109 0.030
F 0.788 0.570 0.487
F 0.349 0.725 0.283
F 0.617 0.301 0.791
F 0.808 0.295 0.240
F 0.571 0.552 0.375
F 0.666 0.234 0.516
Cs has 6 or 7 Cl/F at 2.76–3.84 Å; K has 6 Cl/F at 2.51–3.51 Å; Rb has 5 to 7 Cl/F at 2.64–3.63 Å; Tl has 2 to 4 Cl/F at 2.28–3.25 Å; Au has 2 Cl at 2.26–2.29 Å.
Volume 29.28 Å³/atom. Energy +2.7 meV/atom.
By those neighbours, the Cs polyhedra share corners, edges and faces with one another and form a three-dimensional network; the K polyhedra share corners, edges and faces with one another and form chains; the Rb polyhedra share corners, edges and faces with one another and form a three-dimensional network; the Tl polyhedra share corners with one another and form isolated groups; no two Au share an anion. All the bonds between cations and anions together form a three-dimensional network.

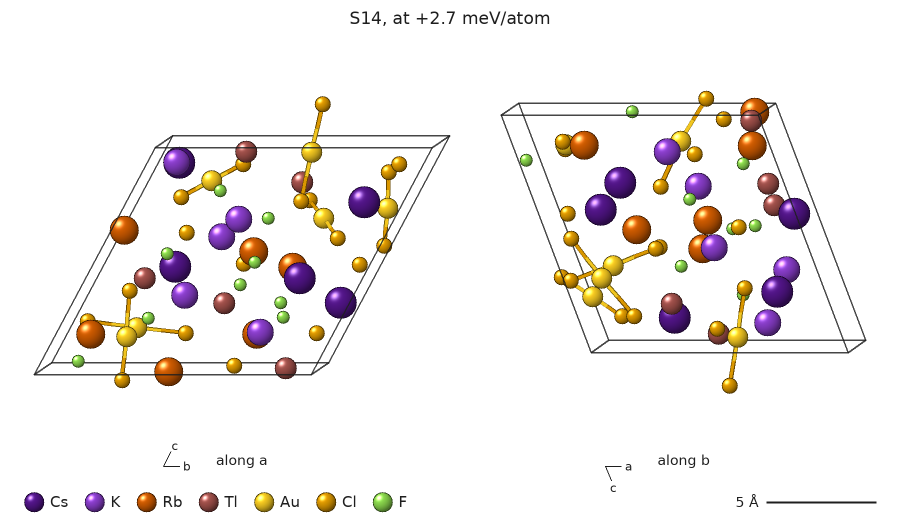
S14, at +2.7 meV/atom, seen along a (left) and along b (right), with its conventional cell outlined. The bonds of Cs, K, Rb and Tl are left out.

S50, with 54 atoms in the cell that was calculated:
P1; a 11.731, b 12.803, c 12.849, α 60.6, β 70.1, γ 71.4
Cs 0.486 0.988 0.402
Cs 0.773 0.682 0.172
Cs 0.206 0.799 0.434
Cs 0.618 0.994 0.808
Cs 0.714 0.501 0.973
K 0.773 0.248 0.333
K 0.126 0.445 0.869
K 0.334 0.127 0.063
K 0.387 0.631 0.815
K 0.470 0.335 0.026
Rb 0.176 0.137 0.697
Rb 0.980 0.801 0.814
Rb 0.106 0.202 0.366
Rb 0.059 0.887 0.103
Rb 0.456 0.731 0.061
Rb 0.370 0.372 0.283
Tl 0.729 0.556 0.613
Tl 0.528 0.333 0.745
Tl 0.134 0.554 0.099
Tl 0.049 0.496 0.483
Tl 0.709 0.039 0.069
Au 0.844 0.916 0.434
Au 0.521 0.564 0.419
Au 0.855 0.233 0.631
Au 0.996 0.195 0.030
Au 0.394 0.329 0.569
Au 0.756 0.740 0.683
Cl 0.659 0.209 0.181
Cl 0.809 0.820 0.342
Cl 0.207 0.943 0.594
Cl 0.478 0.660 0.542
Cl 0.242 0.477 0.606
Cl 0.832 0.390 0.447
Cl 0.888 0.069 0.809
Cl 0.946 0.421 0.123
Cl 0.577 0.487 0.278
Cl 0.058 0.076 0.211
Cl 0.497 0.884 0.195
Cl 0.880 0.008 0.531
Cl 0.213 0.648 0.275
Cl 0.948 0.312 0.844
Cl 0.524 0.171 0.529
Cl 0.551 0.823 0.702
Cl 0.303 0.999 0.924
Cl 0.960 0.648 0.679
F 0.003 0.747 0.040
F 0.588 0.465 0.805
F 0.564 0.162 0.944
F 0.165 0.615 0.888
F 0.710 0.746 0.951
F 0.345 0.354 0.889
F 0.167 0.316 0.465
F 0.434 0.540 0.032
F 0.334 0.201 0.224
Cs has 7 or 8 Cl/F at 2.79–3.90 Å; K has 5 or 6 Cl/F at 2.49–3.26 Å (uncounted ones from 3.35); Rb has 5 to 7 Cl/F at 2.61–3.64 Å; Tl has 3 or 4 Cl/F at 2.35–3.41 Å (uncounted ones from 3.29); Au has 2 Cl at 2.27–2.29 Å.
Volume 28.77 Å³/atom. Energy +4.1 meV/atom.
By those neighbours, the Cs polyhedra share corners, edges and faces with one another and form a three-dimensional network; the K polyhedra share corners, edges and faces with one another and form chains; the Rb polyhedra share corners, edges and faces with one another and form a three-dimensional network; the Tl polyhedra share corners with one another and form isolated groups; no two Au share an anion. All the bonds between cations and anions together form a three-dimensional network.

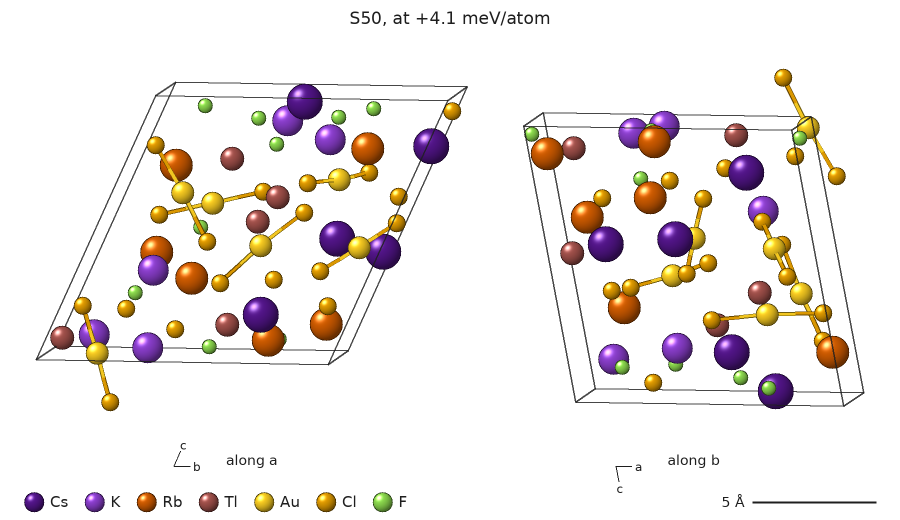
S50, at +4.1 meV/atom, seen along a (left) and along b (right), with its conventional cell outlined. The bonds of Cs, K, Rb and Tl are left out.

S86, with 54 atoms in the cell that was calculated:
P1; a 11.702, b 12.491, c 12.955, α 63.2, β 70.7, γ 88.8
Cs 0.191 0.261 0.427
Cs 0.496 0.976 0.622
Cs 0.249 0.695 0.130
Cs 0.976 0.772 0.416
Cs 0.296 0.083 0.885
K 0.857 0.132 0.151
K 0.652 0.107 0.884
K 0.593 0.712 0.147
K 0.605 0.346 0.346
K 0.576 0.410 0.589
Rb 0.838 0.423 0.676
Rb 0.790 0.834 0.776
Rb 0.915 0.508 0.024
Rb 0.386 0.953 0.236
Rb 0.619 0.729 0.435
Rb 0.331 0.538 0.474
Tl 0.317 0.573 0.798
Tl 0.450 0.322 0.960
Tl 0.878 0.536 0.318
Tl 0.895 0.189 0.390
Tl 0.935 0.877 0.013
Au 0.125 0.909 0.698
Au 0.528 0.574 0.956
Au 0.144 0.241 0.151
Au 0.031 0.235 0.807
Au 0.591 0.239 0.145
Au 0.155 0.708 0.633
Cl 0.372 0.252 0.581
Cl 0.205 0.834 0.851
Cl 0.768 0.961 0.434
Cl 0.600 0.669 0.745
Cl 0.755 0.336 0.967
Cl 0.151 0.433 0.128
Cl 0.122 0.048 0.178
Cl 0.075 0.506 0.431
Cl 0.458 0.486 0.167
Cl 0.940 0.146 0.729
Cl 0.521 0.883 0.908
Cl 0.048 0.975 0.543
Cl 0.117 0.328 0.884
Cl 0.442 0.137 0.335
Cl 0.352 0.806 0.528
Cl 0.693 0.945 0.142
Cl 0.956 0.618 0.731
Cl 0.696 0.196 0.584
F 0.980 0.741 0.202
F 0.429 0.542 0.635
F 0.437 0.120 0.007
F 0.783 0.579 0.482
F 0.376 0.734 0.261
F 0.604 0.324 0.793
F 0.824 0.724 0.003
F 0.807 0.292 0.233
F 0.596 0.548 0.359
Cs has 6 to 8 Cl/F at 2.78–3.82 Å; K has 6 Cl/F at 2.47–3.59 Å; Rb has 5 to 7 Cl/F at 2.60–3.81 Å (uncounted ones from 3.74); Tl has 2 to 4 Cl/F at 2.28–3.35 Å (uncounted ones from 3.18); Au has 2 Cl at 2.27–2.28 Å.
Volume 29.20 Å³/atom. Energy +5.6 meV/atom.
By those neighbours, the Cs polyhedra share corners, edges and faces with one another and form a three-dimensional network; the K polyhedra share corners, edges and faces with one another and form sheets; the Rb polyhedra share corners and edges with one another and form chains; the Tl polyhedra share corners with one another and form isolated groups; no two Au share an anion. All the bonds between cations and anions together form a three-dimensional network.

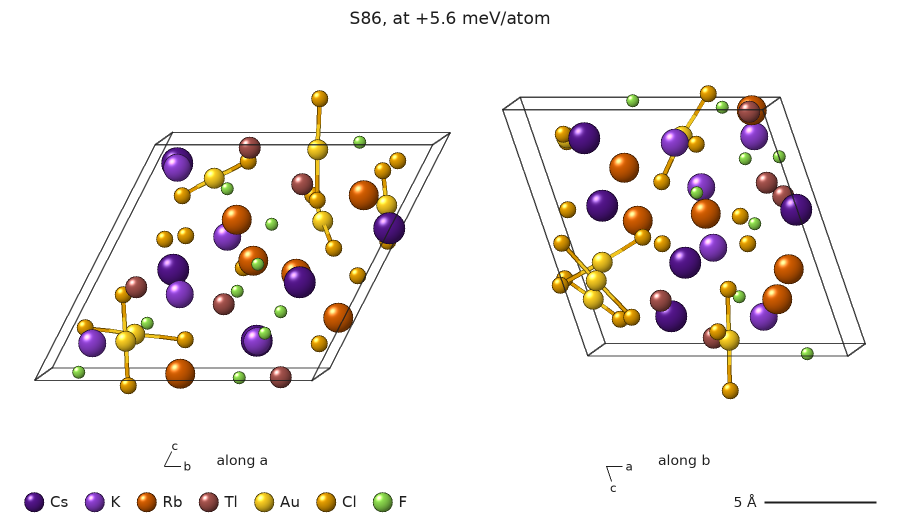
S86, at +5.6 meV/atom, seen along a (left) and along b (right), with its conventional cell outlined. The bonds of Cs, K, Rb and Tl are left out.

The lowest state's formation energy from the elements is -1.710 eV per atom. It lies at +117.5 meV/atom against the lowest mixture of the competing phases that were tried. At 0 K in this potential, Cs5K5Rb6Tl5Au6Cl18F9 is unstable against decomposition into KCl, RbCl, TlCl, Au, Cs3TlCl6, Cs2KTlF6 and KRb2TlF6. In this potential, at 100 K Cs5K5Rb6Tl5Au6Cl18F9 is unstable, and would split into Au, Cs2KTlF6, Cs3TlCl6, KCl, KRb2TlF6, RbCl and TlCl; at 200 and 300 K it is unstable, and would split into Au, Cs2KTlF6, Cs3TlCl6, KCl, Rb3TlCl6, RbCl and TlCl; at 450 and 600 K it is unstable, and would split into Au, Cs2KTlF6, Cs2RbTlCl6, KCl, Rb3TlCl6, RbCl and TlCl; at 750 and 900 K it is unstable, and would split into Au, Cs2KTlF6, CsTlCl3, KCl, Rb3TlCl6, RbCl and RbTlCl2.
